# Molecular dynamics: survival, melting and thermal motion: Dy3Au4F13, polymorph S1 (part 2 of 2)

Calculated in a learned interatomic potential, except where DFT or a functional is named.

The nominal charges in Dy3Au4F13 are Dy +3, Au +1 and F -1.

## Radial distributions

At 500 K:

| r (Å) | F–F | F–Dy | F–Au | Dy–Dy | Dy–Au | Au–Au |
| --- | --- | --- | --- | --- | --- | --- |
| 1.75 | 0 | 0 | 0.01 | 0 | 0 | 0 |
| 1.85 | 0 | 0 | 1.03 | 0 | 0 | 0 |
| 1.95 | 0 | 0 | 2.88 | 0 | 0 | 0 |
| 2.05 | 0 | 0.35 | 0.48 | 0 | 0 | 0 |
| 2.15 | 0 | 3.98 | 0.17 | 0 | 0 | 0 |
| 2.25 | 0.06 | 9.21 | 0.28 | 0 | 0 | 0 |
| 2.35 | 0.56 | 8.00 | 0.28 | 0 | 0 | 0 |
| 2.45 | 1.99 | 4.19 | 0.21 | 0 | 0 | 0.14 |
| 2.55 | 3.30 | 1.68 | 0.31 | 0 | 0 | 1.84 |
| 2.65 | 3.78 | 0.59 | 0.59 | 0 | 0 | 7.98 |
| 2.75 | 3.55 | 0.20 | 0.89 | 0 | 0 | 9.76 |
| 2.85 | 2.74 | 0.06 | 0.94 | 0 | 0 | 6.05 |
| 2.95 | 1.67 | 0.02 | 0.90 | 0 | 0 | 2.50 |
| 3.05 | 0.88 | 0.02 | 0.79 | 0 | 0 | 1.11 |
| 3.15 | 0.49 | 0.06 | 0.71 | 0 | 0 | 0.76 |
| 3.25 | 0.41 | 0.20 | 0.59 | 0 | 0 | 0.72 |
| 3.35 | 0.54 | 0.50 | 0.43 | 0.01 | 0 | 0.72 |
| 3.45 | 0.67 | 0.77 | 0.32 | 0.08 | 0 | 0.70 |
| 3.55 | 0.69 | 0.95 | 0.20 | 1.40 | 0 | 0.68 |
| 3.65 | 0.66 | 0.97 | 0.21 | 3.34 | 0.11 | 0.64 |
| 3.75 | 0.73 | 0.85 | 0.25 | 3.72 | 0.62 | 0.68 |
| 3.85 | 0.95 | 0.77 | 0.39 | 3.40 | 1.45 | 0.81 |
| 3.95 | 1.03 | 0.85 | 0.58 | 1.75 | 1.73 | 1.03 |
| 4.05 | 1.36 | 1.24 | 0.79 | 0.78 | 1.66 | 1.82 |
| 4.15 | 1.66 | 1.73 | 0.89 | 3.75 | 0.96 | 2.67 |
| 4.25 | 1.86 | 1.92 | 0.88 | 9.29 | 0.37 | 3.45 |
| 4.35 | 1.66 | 1.98 | 0.81 | 9.89 | 0.06 | 3.86 |
| 4.45 | 1.32 | 1.87 | 0.80 | 4.41 | 0.02 | 3.81 |
| 4.55 | 0.91 | 1.85 | 0.77 | 1.03 | 0.01 | 3.12 |
| 4.65 | 0.62 | 2.09 | 0.77 | 0.12 | 0.04 | 2.34 |
| 4.75 | 0.55 | 1.97 | 0.81 | 0.01 | 0.07 | 1.78 |
| 4.85 | 0.78 | 1.40 | 0.91 | 0 | 0.10 | 1.45 |
| 4.95 | 1.08 | 0.84 | 0.84 | 0.01 | 0.17 | 1.31 |
| 5.05 | 1.34 | 0.70 | 0.72 | 0.09 | 0.14 | 1.40 |
| 5.15 | 1.38 | 0.63 | 0.57 | 0.36 | 0.11 | 1.48 |
| 5.25 | 1.25 | 0.54 | 0.49 | 1.04 | 0.06 | 1.74 |
| 5.35 | 1.12 | 0.54 | 0.48 | 1.20 | 0.02 | 1.98 |
| 5.45 | 1.00 | 0.73 | 0.50 | 0.60 | 0.02 | 2.12 |
| 5.55 | 0.90 | 0.97 | 0.57 | 0.16 | 0.09 | 1.97 |
| 5.65 | 0.87 | 1.25 | 0.66 | 0.08 | 0.38 | 1.67 |
| 5.75 | 0.96 | 1.52 | 0.80 | 0.30 | 0.76 | 1.29 |
| 5.85 | 1.11 | 1.87 | 1.00 | 0.76 | 1.07 | 1.24 |
| 5.95 | 1.20 | 1.90 | 1.03 | 0.93 | 1.11 | 1.02 |

At 700 K:

| r (Å) | F–F | F–Dy | F–Au | Dy–Dy | Dy–Au | Au–Au |
| --- | --- | --- | --- | --- | --- | --- |
| 1.75 | 0 | 0 | 0.02 | 0 | 0 | 0 |
| 1.85 | 0 | 0 | 1.06 | 0 | 0 | 0 |
| 1.95 | 0 | 0.02 | 2.49 | 0 | 0 | 0 |
| 2.05 | 0 | 0.76 | 0.65 | 0 | 0 | 0 |
| 2.15 | 0.01 | 4.41 | 0.29 | 0 | 0 | 0 |
| 2.25 | 0.16 | 8.10 | 0.30 | 0 | 0 | 0 |
| 2.35 | 0.87 | 7.20 | 0.27 | 0 | 0 | 0 |
| 2.45 | 2.02 | 4.24 | 0.33 | 0 | 0 | 0.26 |
| 2.55 | 3.11 | 2.07 | 0.47 | 0 | 0 | 2.73 |
| 2.65 | 3.51 | 0.92 | 0.62 | 0 | 0 | 7.35 |
| 2.75 | 3.18 | 0.34 | 0.80 | 0 | 0 | 8.38 |
| 2.85 | 2.50 | 0.16 | 0.88 | 0 | 0 | 5.77 |
| 2.95 | 1.74 | 0.10 | 0.82 | 0 | 0 | 3.11 |
| 3.05 | 1.09 | 0.08 | 0.75 | 0 | 0 | 1.51 |
| 3.15 | 0.72 | 0.14 | 0.60 | 0 | 0 | 1.00 |
| 3.25 | 0.58 | 0.29 | 0.55 | 0 | 0 | 0.84 |
| 3.35 | 0.55 | 0.51 | 0.47 | 0.01 | 0 | 0.70 |
| 3.45 | 0.62 | 0.69 | 0.36 | 0.21 | 0 | 0.62 |
| 3.55 | 0.63 | 0.83 | 0.28 | 1.14 | 0.03 | 0.59 |
| 3.65 | 0.67 | 0.82 | 0.29 | 2.72 | 0.23 | 0.76 |
| 3.75 | 0.75 | 0.86 | 0.33 | 3.69 | 0.60 | 0.68 |
| 3.85 | 0.98 | 0.86 | 0.41 | 3.27 | 1.19 | 1.02 |
| 3.95 | 1.10 | 0.99 | 0.56 | 2.28 | 1.57 | 1.33 |
| 4.05 | 1.30 | 1.26 | 0.71 | 1.91 | 1.43 | 1.97 |
| 4.15 | 1.56 | 1.57 | 0.82 | 4.19 | 1.06 | 2.61 |
| 4.25 | 1.71 | 1.82 | 0.83 | 7.84 | 0.60 | 3.21 |
| 4.35 | 1.56 | 1.85 | 0.85 | 8.41 | 0.21 | 3.49 |
| 4.45 | 1.29 | 1.86 | 0.79 | 4.94 | 0.04 | 3.40 |
| 4.55 | 0.99 | 1.97 | 0.77 | 1.89 | 0.03 | 2.86 |
| 4.65 | 0.77 | 1.99 | 0.79 | 0.47 | 0.03 | 2.47 |
| 4.75 | 0.74 | 1.83 | 0.83 | 0.13 | 0.07 | 2.04 |
| 4.85 | 0.85 | 1.48 | 0.81 | 0.01 | 0.10 | 1.59 |
| 4.95 | 1.06 | 1.02 | 0.80 | 0.05 | 0.13 | 1.58 |
| 5.05 | 1.19 | 0.73 | 0.73 | 0.16 | 0.13 | 1.50 |
| 5.15 | 1.26 | 0.67 | 0.65 | 0.35 | 0.11 | 1.51 |
| 5.25 | 1.21 | 0.59 | 0.55 | 0.90 | 0.05 | 1.77 |
| 5.35 | 1.16 | 0.60 | 0.51 | 0.90 | 0.07 | 2.05 |
| 5.45 | 1.03 | 0.74 | 0.52 | 0.63 | 0.06 | 1.86 |
| 5.55 | 0.95 | 0.92 | 0.59 | 0.32 | 0.17 | 1.74 |
| 5.65 | 0.95 | 1.23 | 0.67 | 0.25 | 0.37 | 1.60 |
| 5.75 | 0.97 | 1.50 | 0.76 | 0.38 | 0.67 | 1.34 |
| 5.85 | 1.05 | 1.77 | 0.91 | 0.63 | 0.92 | 1.19 |
| 5.95 | 1.11 | 1.82 | 0.97 | 0.76 | 0.95 | 1.19 |

At 900 K:

| r (Å) | F–F | F–Dy | F–Au | Dy–Dy | Dy–Au | Au–Au |
| --- | --- | --- | --- | --- | --- | --- |
| 1.75 | 0 | 0 | 0.03 | 0 | 0 | 0 |
| 1.85 | 0 | 0 | 1.11 | 0 | 0 | 0 |
| 1.95 | 0 | 0.06 | 2.20 | 0 | 0 | 0 |
| 2.05 | 0 | 1.25 | 0.86 | 0 | 0 | 0 |
| 2.15 | 0.03 | 4.61 | 0.34 | 0 | 0 | 0 |
| 2.25 | 0.25 | 7.31 | 0.32 | 0 | 0 | 0 |
| 2.35 | 0.91 | 6.57 | 0.34 | 0 | 0 | 0.04 |
| 2.45 | 2.02 | 4.20 | 0.35 | 0 | 0 | 0.46 |
| 2.55 | 2.96 | 2.15 | 0.48 | 0 | 0 | 3.19 |
| 2.65 | 3.26 | 1.21 | 0.68 | 0 | 0 | 6.86 |
| 2.75 | 3.05 | 0.53 | 0.75 | 0 | 0 | 7.42 |
| 2.85 | 2.42 | 0.27 | 0.77 | 0 | 0 | 5.21 |
| 2.95 | 1.81 | 0.17 | 0.74 | 0 | 0 | 3.50 |
| 3.05 | 1.25 | 0.16 | 0.68 | 0 | 0 | 1.96 |
| 3.15 | 0.85 | 0.21 | 0.62 | 0 | 0 | 1.34 |
| 3.25 | 0.71 | 0.32 | 0.57 | 0 | 0 | 0.88 |
| 3.35 | 0.60 | 0.47 | 0.45 | 0.01 | 0.01 | 0.73 |
| 3.45 | 0.58 | 0.63 | 0.40 | 0.23 | 0.01 | 0.73 |
| 3.55 | 0.63 | 0.75 | 0.35 | 1.09 | 0.05 | 0.70 |
| 3.65 | 0.67 | 0.82 | 0.33 | 2.25 | 0.26 | 0.70 |
| 3.75 | 0.77 | 0.85 | 0.39 | 3.04 | 0.65 | 0.80 |
| 3.85 | 0.91 | 0.89 | 0.45 | 3.44 | 1.08 | 1.27 |
| 3.95 | 1.08 | 1.05 | 0.58 | 2.69 | 1.35 | 1.52 |
| 4.05 | 1.30 | 1.22 | 0.64 | 2.80 | 1.32 | 2.01 |
| 4.15 | 1.47 | 1.53 | 0.75 | 4.40 | 1.10 | 2.45 |
| 4.25 | 1.59 | 1.73 | 0.85 | 6.83 | 0.69 | 2.90 |
| 4.35 | 1.49 | 1.83 | 0.85 | 7.47 | 0.29 | 3.04 |
| 4.45 | 1.30 | 1.90 | 0.81 | 5.11 | 0.15 | 3.10 |
| 4.55 | 1.05 | 1.92 | 0.79 | 2.56 | 0.06 | 2.92 |
| 4.65 | 0.90 | 1.96 | 0.81 | 0.91 | 0.08 | 2.31 |
| 4.75 | 0.85 | 1.75 | 0.79 | 0.30 | 0.08 | 2.10 |
| 4.85 | 0.90 | 1.46 | 0.78 | 0.10 | 0.09 | 1.90 |
| 4.95 | 1.01 | 1.10 | 0.73 | 0.05 | 0.10 | 1.63 |
| 5.05 | 1.14 | 0.81 | 0.73 | 0.08 | 0.10 | 1.66 |
| 5.15 | 1.20 | 0.66 | 0.67 | 0.35 | 0.08 | 1.67 |
| 5.25 | 1.20 | 0.62 | 0.61 | 0.56 | 0.07 | 1.82 |
| 5.35 | 1.13 | 0.65 | 0.55 | 0.65 | 0.09 | 1.86 |
| 5.45 | 1.04 | 0.73 | 0.55 | 0.74 | 0.12 | 1.81 |
| 5.55 | 1.00 | 0.90 | 0.61 | 0.62 | 0.22 | 1.62 |
| 5.65 | 0.97 | 1.15 | 0.69 | 0.45 | 0.37 | 1.58 |
| 5.75 | 0.99 | 1.47 | 0.76 | 0.48 | 0.65 | 1.36 |
| 5.85 | 1.03 | 1.68 | 0.84 | 0.66 | 0.77 | 1.31 |
| 5.95 | 1.08 | 1.80 | 0.93 | 0.74 | 0.82 | 1.24 |

At 1100 K:

| r (Å) | F–F | F–Dy | F–Au | Dy–Dy | Dy–Au | Au–Au |
| --- | --- | --- | --- | --- | --- | --- |
| 1.75 | 0 | 0 | 0.06 | 0 | 0 | 0 |
| 1.85 | 0 | 0 | 1.06 | 0 | 0 | 0 |
| 1.95 | 0 | 0.16 | 1.97 | 0 | 0 | 0 |
| 2.05 | 0.01 | 1.58 | 0.98 | 0 | 0 | 0 |
| 2.15 | 0.06 | 4.87 | 0.46 | 0 | 0 | 0 |
| 2.25 | 0.35 | 6.60 | 0.34 | 0 | 0 | 0 |
| 2.35 | 1.06 | 6.08 | 0.40 | 0 | 0 | 0.04 |
| 2.45 | 2.02 | 4.00 | 0.40 | 0 | 0 | 0.82 |
| 2.55 | 2.78 | 2.34 | 0.50 | 0 | 0 | 3.58 |
| 2.65 | 3.02 | 1.25 | 0.62 | 0 | 0 | 6.63 |
| 2.75 | 2.80 | 0.72 | 0.70 | 0 | 0 | 7.11 |
| 2.85 | 2.34 | 0.40 | 0.70 | 0 | 0 | 5.00 |
| 2.95 | 1.81 | 0.29 | 0.66 | 0 | 0 | 3.63 |
| 3.05 | 1.31 | 0.25 | 0.62 | 0 | 0 | 1.99 |
| 3.15 | 1.01 | 0.29 | 0.61 | 0 | 0 | 1.62 |
| 3.25 | 0.81 | 0.37 | 0.51 | 0 | 0 | 1.23 |
| 3.35 | 0.70 | 0.47 | 0.51 | 0.04 | 0.01 | 1.03 |
| 3.45 | 0.64 | 0.61 | 0.44 | 0.20 | 0.03 | 0.84 |
| 3.55 | 0.65 | 0.69 | 0.42 | 0.93 | 0.10 | 1.05 |
| 3.65 | 0.66 | 0.78 | 0.43 | 1.98 | 0.27 | 1.03 |
| 3.75 | 0.78 | 0.80 | 0.45 | 3.07 | 0.52 | 1.22 |
| 3.85 | 0.92 | 0.87 | 0.46 | 3.19 | 0.89 | 1.61 |
| 3.95 | 1.05 | 1.08 | 0.57 | 2.93 | 1.10 | 1.65 |
| 4.05 | 1.22 | 1.26 | 0.61 | 3.39 | 1.16 | 2.04 |
| 4.15 | 1.42 | 1.43 | 0.70 | 4.56 | 1.01 | 2.06 |
| 4.25 | 1.47 | 1.69 | 0.75 | 6.48 | 0.69 | 2.34 |
| 4.35 | 1.43 | 1.79 | 0.77 | 6.48 | 0.44 | 2.42 |
| 4.45 | 1.30 | 1.89 | 0.77 | 4.80 | 0.26 | 2.42 |
| 4.55 | 1.11 | 1.93 | 0.80 | 3.03 | 0.16 | 2.50 |
| 4.65 | 0.97 | 1.84 | 0.75 | 1.39 | 0.12 | 2.36 |
| 4.75 | 0.91 | 1.73 | 0.77 | 0.60 | 0.09 | 2.29 |
| 4.85 | 0.94 | 1.45 | 0.78 | 0.20 | 0.09 | 2.08 |
| 4.95 | 1.04 | 1.20 | 0.74 | 0.16 | 0.12 | 1.88 |
| 5.05 | 1.11 | 0.90 | 0.74 | 0.16 | 0.12 | 1.93 |
| 5.15 | 1.15 | 0.73 | 0.69 | 0.24 | 0.11 | 1.88 |
| 5.25 | 1.16 | 0.68 | 0.67 | 0.54 | 0.10 | 2.07 |
| 5.35 | 1.14 | 0.67 | 0.66 | 0.62 | 0.12 | 1.85 |
| 5.45 | 1.04 | 0.76 | 0.65 | 0.64 | 0.21 | 1.71 |
| 5.55 | 1.03 | 0.89 | 0.67 | 0.60 | 0.27 | 1.57 |
| 5.65 | 1.00 | 1.10 | 0.71 | 0.53 | 0.42 | 1.47 |
| 5.75 | 0.98 | 1.36 | 0.76 | 0.54 | 0.58 | 1.32 |
| 5.85 | 1.04 | 1.59 | 0.81 | 0.67 | 0.65 | 1.29 |
| 5.95 | 1.07 | 1.71 | 0.85 | 0.76 | 0.70 | 1.27 |

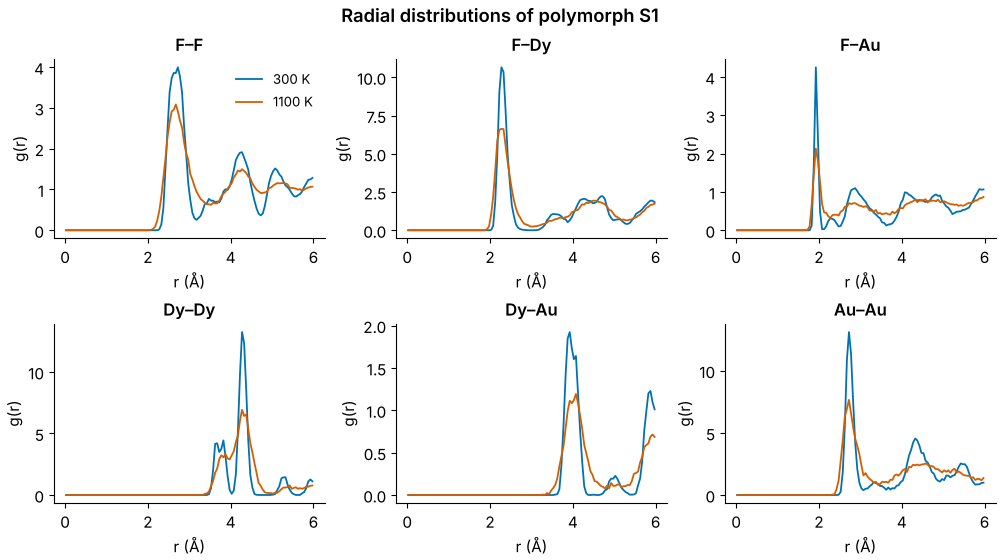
The radial distribution of each pair of elements in polymorph S1, at 300 and 1100 K.

The number of neighbours is the integral of 4πr²ρ g(r) out to the minimum after the first peak, on the finer steps. A peak under 0.8 doesn't count, and a pair is left out unless g(r), smoothed, then falls to under 1 and under 0.6 of the peak within the range gathered.

| T (K) | Pair | Peak (Å) | Height | Minimum (Å) | Of the second round the first | Of the first round the second |
| --- | --- | --- | --- | --- | --- | --- |
| 300 | F–F | 2.73 | 4.0 | 3.20 | 8.23 | 8.23 |
| 500 | F–F | 2.68 | 3.9 | 3.25 | 8.35 | 8.35 |
| 700 | F–F | 2.62 | 3.5 | 3.35 | 8.67 | 8.67 |
| 900 | F–F | 2.62 | 3.3 | 3.45 | 9.03 | 9.03 |
| 1100 | F–F | 2.68 | 3.1 | 3.50 | 9.19 | 9.19 |
| 300 | F–Dy | 2.27 | 10.7 | 3.00 | 2.08 | 9.00 |
| 500 | F–Dy | 2.27 | 10.2 | 3.00 | 2.08 | 9.00 |
| 700 | F–Dy | 2.27 | 8.4 | 3.05 | 2.08 | 9.02 |
| 900 | F–Dy | 2.27 | 7.5 | 3.05 | 2.08 | 9.00 |
| 1100 | F–Dy | 2.27 | 6.6 | 3.05 | 2.06 | 8.94 |
| 300 | F–Au | 1.93 | 4.3 | 2.15 | 0.31 | 1.00 |
| 500 | F–Au | 1.93 | 3.5 | 2.20 | 0.31 | 1.02 |
| 700 | F–Au | 1.93 | 2.7 | 2.35 | 0.35 | 1.14 |
| 900 | F–Au | 1.93 | 2.5 | 2.30 | 0.34 | 1.10 |
| 1100 | F–Au | 1.93 | 2.1 | 2.30 | 0.34 | 1.10 |
| 300 | Dy–Dy | 3.83 | 4.4 | 4.05 | 2.67 | 2.67 |
| 1100 | Dy–Dy | 4.28 | 6.9 | 5.05 | 10.02 | 10.02 |
| 300 | Dy–Au | 3.93 | 1.9 | 4.60 | 2.00 | 1.50 |
| 500 | Dy–Au | 3.93 | 1.8 | 4.55 | 2.00 | 1.50 |
| 700 | Dy–Au | 3.98 | 1.7 | 4.60 | 2.01 | 1.51 |
| 900 | Dy–Au | 3.98 | 1.4 | 4.65 | 2.02 | 1.52 |
| 1100 | Dy–Au | 4.08 | 1.2 | 4.80 | 1.98 | 1.49 |
| 300 | Au–Au | 2.73 | 13.1 | 3.75 | 5.01 | 5.01 |
| 500 | Au–Au | 2.73 | 10.5 | 3.65 | 4.85 | 4.85 |
| 700 | Au–Au | 2.73 | 8.5 | 3.55 | 4.66 | 4.66 |
| 900 | Au–Au | 2.73 | 7.7 | 3.45 | 4.49 | 4.49 |
| 1100 | Au–Au | 2.73 | 7.6 | 3.45 | 4.63 | 4.63 |

## Vibrational spectra

Each element's spectrum is the power of the Fourier transform of its velocities, in overlapping windows of 4 ps, with the frequencies corrected for the time step. For comparison the 720 harmonic modes of the same box were found at 0 K by finite displacements, up to 18.7 THz, and none is imaginary beyond 0.3i THz. The difference between the two is from expansion and anharmonic motion.

The spectrum of F in 1/THz, smoothed by a Gaussian of σ = 0.15 THz, up to 21.4 THz and without the empty rows:

| THz | Harmonic | 300 K | 500 K | 700 K | 900 K | 1100 K |
| --- | --- | --- | --- | --- | --- | --- |
| 0.12 | 0.002 | 0.000 | 0.000 | 0.000 | 0.000 | 0.001 |
| 0.38 | 0.000 | 0.001 | 0.001 | 0.001 | 0.001 | 0.002 |
| 0.62 | 0.001 | 0.002 | 0.002 | 0.002 | 0.002 | 0.004 |
| 0.88 | 0.002 | 0.003 | 0.003 | 0.003 | 0.006 | 0.008 |
| 1.12 | 0.003 | 0.003 | 0.005 | 0.006 | 0.010 | 0.014 |
| 1.38 | 0.005 | 0.008 | 0.010 | 0.013 | 0.017 | 0.022 |
| 1.62 | 0.016 | 0.018 | 0.018 | 0.022 | 0.025 | 0.029 |
| 1.88 | 0.021 | 0.023 | 0.024 | 0.030 | 0.029 | 0.034 |
| 2.12 | 0.023 | 0.026 | 0.027 | 0.035 | 0.036 | 0.039 |
| 2.38 | 0.030 | 0.036 | 0.036 | 0.041 | 0.042 | 0.043 |
| 2.62 | 0.051 | 0.046 | 0.043 | 0.041 | 0.041 | 0.043 |
| 2.88 | 0.046 | 0.040 | 0.039 | 0.035 | 0.037 | 0.043 |
| 3.12 | 0.023 | 0.026 | 0.030 | 0.035 | 0.038 | 0.047 |
| 3.38 | 0.020 | 0.029 | 0.035 | 0.043 | 0.047 | 0.055 |
| 3.62 | 0.037 | 0.046 | 0.045 | 0.052 | 0.056 | 0.061 |
| 3.88 | 0.050 | 0.057 | 0.053 | 0.058 | 0.061 | 0.067 |
| 4.12 | 0.057 | 0.064 | 0.060 | 0.065 | 0.065 | 0.073 |
| 4.38 | 0.061 | 0.065 | 0.062 | 0.071 | 0.070 | 0.079 |
| 4.62 | 0.052 | 0.061 | 0.066 | 0.077 | 0.078 | 0.083 |
| 4.88 | 0.068 | 0.069 | 0.077 | 0.083 | 0.083 | 0.086 |
| 5.12 | 0.085 | 0.082 | 0.088 | 0.084 | 0.086 | 0.087 |
| 5.38 | 0.077 | 0.089 | 0.093 | 0.084 | 0.088 | 0.087 |
| 5.62 | 0.101 | 0.091 | 0.095 | 0.085 | 0.089 | 0.089 |
| 5.88 | 0.086 | 0.086 | 0.092 | 0.086 | 0.088 | 0.092 |
| 6.12 | 0.083 | 0.080 | 0.086 | 0.088 | 0.088 | 0.094 |
| 6.38 | 0.064 | 0.085 | 0.088 | 0.095 | 0.092 | 0.094 |
| 6.62 | 0.095 | 0.096 | 0.096 | 0.103 | 0.100 | 0.098 |
| 6.88 | 0.078 | 0.104 | 0.106 | 0.109 | 0.107 | 0.103 |
| 7.12 | 0.097 | 0.116 | 0.123 | 0.120 | 0.113 | 0.106 |
| 7.38 | 0.141 | 0.141 | 0.137 | 0.127 | 0.118 | 0.107 |
| 7.62 | 0.173 | 0.138 | 0.127 | 0.120 | 0.114 | 0.105 |
| 7.88 | 0.121 | 0.108 | 0.107 | 0.108 | 0.106 | 0.099 |
| 8.12 | 0.096 | 0.100 | 0.102 | 0.101 | 0.098 | 0.092 |
| 8.38 | 0.114 | 0.101 | 0.099 | 0.092 | 0.091 | 0.088 |
| 8.62 | 0.104 | 0.091 | 0.088 | 0.083 | 0.086 | 0.083 |
| 8.88 | 0.096 | 0.081 | 0.079 | 0.080 | 0.082 | 0.079 |
| 9.12 | 0.073 | 0.079 | 0.080 | 0.079 | 0.080 | 0.077 |
| 9.38 | 0.080 | 0.079 | 0.086 | 0.079 | 0.081 | 0.079 |
| 9.62 | 0.093 | 0.079 | 0.087 | 0.082 | 0.081 | 0.081 |
| 9.88 | 0.085 | 0.082 | 0.084 | 0.087 | 0.083 | 0.083 |
| 10.12 | 0.074 | 0.093 | 0.092 | 0.089 | 0.085 | 0.083 |
| 10.38 | 0.116 | 0.097 | 0.096 | 0.085 | 0.084 | 0.079 |
| 10.62 | 0.108 | 0.087 | 0.085 | 0.079 | 0.078 | 0.073 |
| 10.88 | 0.079 | 0.080 | 0.071 | 0.072 | 0.070 | 0.067 |
| 11.12 | 0.099 | 0.063 | 0.056 | 0.061 | 0.060 | 0.060 |
| 11.38 | 0.035 | 0.041 | 0.045 | 0.051 | 0.052 | 0.055 |
| 11.62 | 0.012 | 0.035 | 0.043 | 0.049 | 0.051 | 0.051 |
| 11.88 | 0.023 | 0.044 | 0.044 | 0.050 | 0.049 | 0.047 |
| 12.12 | 0.044 | 0.051 | 0.046 | 0.047 | 0.047 | 0.043 |
| 12.38 | 0.061 | 0.046 | 0.047 | 0.043 | 0.045 | 0.042 |
| 12.62 | 0.031 | 0.040 | 0.044 | 0.040 | 0.042 | 0.040 |
| 12.88 | 0.058 | 0.034 | 0.037 | 0.036 | 0.037 | 0.038 |
| 13.12 | 0.041 | 0.028 | 0.032 | 0.033 | 0.034 | 0.036 |
| 13.38 | 0.027 | 0.026 | 0.028 | 0.032 | 0.034 | 0.035 |
| 13.62 | 0.026 | 0.024 | 0.028 | 0.032 | 0.034 | 0.034 |
| 13.88 | 0.012 | 0.024 | 0.031 | 0.032 | 0.034 | 0.033 |
| 14.12 | 0.013 | 0.030 | 0.034 | 0.034 | 0.034 | 0.033 |
| 14.38 | 0.032 | 0.036 | 0.036 | 0.035 | 0.034 | 0.033 |
| 14.62 | 0.047 | 0.038 | 0.037 | 0.034 | 0.032 | 0.032 |
| 14.88 | 0.059 | 0.038 | 0.037 | 0.035 | 0.032 | 0.031 |
| 15.12 | 0.042 | 0.037 | 0.036 | 0.036 | 0.031 | 0.030 |
| 15.38 | 0.036 | 0.038 | 0.036 | 0.033 | 0.031 | 0.030 |
| 15.62 | 0.041 | 0.037 | 0.037 | 0.031 | 0.030 | 0.029 |
| 15.88 | 0.037 | 0.035 | 0.037 | 0.030 | 0.030 | 0.028 |
| 16.12 | 0.025 | 0.039 | 0.034 | 0.027 | 0.030 | 0.028 |
| 16.38 | 0.059 | 0.031 | 0.025 | 0.023 | 0.028 | 0.027 |
| 16.62 | 0.017 | 0.017 | 0.019 | 0.024 | 0.027 | 0.026 |
| 16.88 | 0.001 | 0.016 | 0.019 | 0.027 | 0.028 | 0.026 |
| 17.12 | 0.015 | 0.021 | 0.023 | 0.030 | 0.027 | 0.025 |
| 17.38 | 0.022 | 0.031 | 0.030 | 0.030 | 0.025 | 0.023 |
| 17.62 | 0.010 | 0.041 | 0.031 | 0.028 | 0.023 | 0.019 |
| 17.88 | 0.043 | 0.036 | 0.028 | 0.026 | 0.020 | 0.016 |
| 18.12 | 0.050 | 0.042 | 0.032 | 0.021 | 0.016 | 0.013 |
| 18.38 | 0.027 | 0.045 | 0.025 | 0.012 | 0.010 | 0.010 |
| 18.62 | 0.055 | 0.021 | 0.011 | 0.007 | 0.007 | 0.008 |
| 18.88 | 0.010 | 0.005 | 0.004 | 0.005 | 0.005 | 0.006 |
| 19.12 | 0.000 | 0.002 | 0.003 | 0.004 | 0.004 | 0.005 |
| 19.38 | 0.000 | 0.002 | 0.002 | 0.003 | 0.004 | 0.004 |
| 19.62 | 0.000 | 0.001 | 0.002 | 0.003 | 0.003 | 0.004 |
| 19.88 | 0.000 | 0.001 | 0.002 | 0.002 | 0.003 | 0.003 |
| 20.12 | 0.000 | 0.001 | 0.002 | 0.002 | 0.002 | 0.003 |
| 20.38 | 0.000 | 0.001 | 0.001 | 0.002 | 0.002 | 0.002 |
| 20.62 | 0.000 | 0.001 | 0.001 | 0.002 | 0.002 | 0.002 |
| 20.88 | 0.000 | 0.001 | 0.001 | 0.001 | 0.002 | 0.002 |
| 21.12 | 0.000 | 0.001 | 0.001 | 0.001 | 0.001 | 0.002 |
| 21.38 | 0.000 | 0.000 | 0.001 | 0.001 | 0.001 | 0.002 |

The spectrum of Dy in 1/THz, smoothed by a Gaussian of σ = 0.15 THz, up to 21.4 THz and without the empty rows:

| THz | Harmonic | 300 K | 500 K | 700 K | 900 K | 1100 K |
| --- | --- | --- | --- | --- | --- | --- |
| 0.12 | 0.018 | 0.001 | 0.001 | 0.001 | 0.001 | 0.003 |
| 0.38 | 0.003 | 0.009 | 0.006 | 0.005 | 0.005 | 0.010 |
| 0.62 | 0.011 | 0.021 | 0.014 | 0.011 | 0.013 | 0.019 |
| 0.88 | 0.010 | 0.019 | 0.017 | 0.014 | 0.027 | 0.033 |
| 1.12 | 0.017 | 0.015 | 0.021 | 0.023 | 0.042 | 0.058 |
| 1.38 | 0.022 | 0.034 | 0.039 | 0.053 | 0.068 | 0.090 |
| 1.62 | 0.051 | 0.069 | 0.075 | 0.101 | 0.107 | 0.125 |
| 1.88 | 0.081 | 0.102 | 0.114 | 0.149 | 0.153 | 0.170 |
| 2.12 | 0.129 | 0.147 | 0.158 | 0.180 | 0.205 | 0.208 |
| 2.38 | 0.163 | 0.188 | 0.189 | 0.198 | 0.244 | 0.235 |
| 2.62 | 0.196 | 0.216 | 0.218 | 0.229 | 0.259 | 0.241 |
| 2.88 | 0.245 | 0.230 | 0.253 | 0.254 | 0.249 | 0.230 |
| 3.12 | 0.243 | 0.218 | 0.251 | 0.255 | 0.229 | 0.232 |
| 3.38 | 0.260 | 0.230 | 0.255 | 0.257 | 0.218 | 0.229 |
| 3.62 | 0.255 | 0.263 | 0.255 | 0.236 | 0.213 | 0.212 |
| 3.88 | 0.244 | 0.254 | 0.217 | 0.200 | 0.202 | 0.198 |
| 4.12 | 0.210 | 0.221 | 0.188 | 0.189 | 0.186 | 0.186 |
| 4.38 | 0.207 | 0.193 | 0.178 | 0.182 | 0.175 | 0.171 |
| 4.62 | 0.152 | 0.173 | 0.175 | 0.171 | 0.159 | 0.163 |
| 4.88 | 0.180 | 0.167 | 0.170 | 0.160 | 0.147 | 0.157 |
| 5.12 | 0.176 | 0.152 | 0.158 | 0.152 | 0.144 | 0.143 |
| 5.38 | 0.125 | 0.155 | 0.158 | 0.142 | 0.135 | 0.124 |
| 5.62 | 0.182 | 0.159 | 0.155 | 0.121 | 0.115 | 0.100 |
| 5.88 | 0.156 | 0.127 | 0.125 | 0.098 | 0.095 | 0.079 |
| 6.12 | 0.108 | 0.090 | 0.085 | 0.078 | 0.076 | 0.065 |
| 6.38 | 0.058 | 0.069 | 0.061 | 0.063 | 0.060 | 0.055 |
| 6.62 | 0.057 | 0.055 | 0.049 | 0.051 | 0.047 | 0.045 |
| 6.88 | 0.035 | 0.043 | 0.038 | 0.041 | 0.039 | 0.037 |
| 7.12 | 0.026 | 0.033 | 0.032 | 0.034 | 0.032 | 0.032 |
| 7.38 | 0.032 | 0.031 | 0.030 | 0.030 | 0.028 | 0.028 |
| 7.62 | 0.038 | 0.031 | 0.028 | 0.026 | 0.026 | 0.025 |
| 7.88 | 0.033 | 0.025 | 0.025 | 0.023 | 0.025 | 0.022 |
| 8.12 | 0.024 | 0.022 | 0.022 | 0.022 | 0.023 | 0.020 |
| 8.38 | 0.022 | 0.020 | 0.020 | 0.020 | 0.021 | 0.019 |
| 8.62 | 0.022 | 0.018 | 0.018 | 0.017 | 0.019 | 0.018 |
| 8.88 | 0.017 | 0.015 | 0.016 | 0.016 | 0.017 | 0.017 |
| 9.12 | 0.010 | 0.014 | 0.016 | 0.015 | 0.015 | 0.016 |
| 9.38 | 0.011 | 0.014 | 0.016 | 0.015 | 0.015 | 0.015 |
| 9.62 | 0.015 | 0.014 | 0.015 | 0.014 | 0.014 | 0.014 |
| 9.88 | 0.015 | 0.013 | 0.013 | 0.015 | 0.013 | 0.013 |
| 10.12 | 0.010 | 0.014 | 0.014 | 0.014 | 0.012 | 0.012 |
| 10.38 | 0.016 | 0.014 | 0.013 | 0.012 | 0.011 | 0.010 |
| 10.62 | 0.017 | 0.011 | 0.010 | 0.010 | 0.009 | 0.008 |
| 10.88 | 0.010 | 0.008 | 0.007 | 0.008 | 0.007 | 0.007 |
| 11.12 | 0.007 | 0.005 | 0.005 | 0.006 | 0.006 | 0.007 |
| 11.38 | 0.002 | 0.004 | 0.004 | 0.005 | 0.005 | 0.006 |
| 11.62 | 0.001 | 0.003 | 0.004 | 0.005 | 0.005 | 0.006 |
| 11.88 | 0.002 | 0.004 | 0.004 | 0.005 | 0.005 | 0.005 |
| 12.12 | 0.005 | 0.005 | 0.004 | 0.005 | 0.005 | 0.005 |
| 12.38 | 0.006 | 0.005 | 0.005 | 0.004 | 0.005 | 0.005 |
| 12.62 | 0.003 | 0.004 | 0.004 | 0.004 | 0.005 | 0.005 |
| 12.88 | 0.006 | 0.003 | 0.004 | 0.004 | 0.004 | 0.004 |
| 13.12 | 0.004 | 0.003 | 0.003 | 0.003 | 0.004 | 0.004 |
| 13.38 | 0.003 | 0.003 | 0.003 | 0.004 | 0.004 | 0.004 |
| 13.62 | 0.002 | 0.003 | 0.003 | 0.004 | 0.004 | 0.004 |
| 13.88 | 0.001 | 0.002 | 0.003 | 0.004 | 0.004 | 0.004 |
| 14.12 | 0.001 | 0.003 | 0.004 | 0.004 | 0.003 | 0.004 |
| 14.38 | 0.002 | 0.004 | 0.004 | 0.004 | 0.003 | 0.004 |
| 14.62 | 0.004 | 0.004 | 0.004 | 0.003 | 0.003 | 0.003 |
| 14.88 | 0.008 | 0.004 | 0.003 | 0.003 | 0.003 | 0.003 |
| 15.12 | 0.007 | 0.003 | 0.003 | 0.003 | 0.002 | 0.003 |
| 15.38 | 0.002 | 0.002 | 0.002 | 0.002 | 0.002 | 0.002 |
| 15.62 | 0.001 | 0.002 | 0.002 | 0.002 | 0.002 | 0.002 |
| 15.88 | 0.001 | 0.001 | 0.001 | 0.002 | 0.002 | 0.002 |
| 16.12 | 0.000 | 0.001 | 0.001 | 0.001 | 0.002 | 0.002 |
| 16.38 | 0.000 | 0.001 | 0.001 | 0.001 | 0.001 | 0.001 |
| 16.62 | 0.000 | 0.001 | 0.001 | 0.001 | 0.001 | 0.001 |
| 16.88 | 0.000 | 0.000 | 0.001 | 0.001 | 0.001 | 0.001 |
| 17.12 | 0.000 | 0.001 | 0.001 | 0.001 | 0.001 | 0.001 |
| 17.38 | 0.000 | 0.001 | 0.001 | 0.001 | 0.001 | 0.001 |
| 17.62 | 0.000 | 0.000 | 0.001 | 0.001 | 0.001 | 0.001 |
| 17.88 | 0.000 | 0.000 | 0.001 | 0.001 | 0.001 | 0.001 |
| 18.12 | 0.000 | 0.001 | 0.001 | 0.001 | 0.001 | 0.001 |
| 18.38 | 0.000 | 0.001 | 0.001 | 0.001 | 0.001 | 0.001 |
| 18.62 | 0.001 | 0.000 | 0.000 | 0.000 | 0.001 | 0.001 |
| 18.88 | 0.000 | 0.000 | 0.000 | 0.000 | 0.001 | 0.001 |
| 19.12 | 0.000 | 0.000 | 0.000 | 0.000 | 0.000 | 0.001 |

The spectrum of Au in 1/THz, smoothed by a Gaussian of σ = 0.15 THz, up to 21.4 THz and without the empty rows:

| THz | Harmonic | 300 K | 500 K | 700 K | 900 K | 1100 K |
| --- | --- | --- | --- | --- | --- | --- |
| 0.12 | 0.021 | 0.003 | 0.003 | 0.005 | 0.007 | 0.057 |
| 0.38 | 0.005 | 0.031 | 0.028 | 0.032 | 0.042 | 0.125 |
| 0.62 | 0.053 | 0.130 | 0.134 | 0.135 | 0.157 | 0.225 |
| 0.88 | 0.256 | 0.224 | 0.272 | 0.269 | 0.301 | 0.304 |
| 1.12 | 0.314 | 0.258 | 0.300 | 0.295 | 0.329 | 0.314 |
| 1.38 | 0.238 | 0.261 | 0.257 | 0.267 | 0.305 | 0.300 |
| 1.62 | 0.229 | 0.293 | 0.273 | 0.313 | 0.323 | 0.299 |
| 1.88 | 0.312 | 0.336 | 0.309 | 0.359 | 0.328 | 0.278 |
| 2.12 | 0.304 | 0.338 | 0.306 | 0.320 | 0.302 | 0.237 |
| 2.38 | 0.328 | 0.295 | 0.281 | 0.249 | 0.253 | 0.207 |
| 2.62 | 0.250 | 0.233 | 0.243 | 0.212 | 0.208 | 0.185 |
| 2.88 | 0.209 | 0.207 | 0.206 | 0.189 | 0.180 | 0.164 |
| 3.12 | 0.191 | 0.182 | 0.174 | 0.162 | 0.156 | 0.151 |
| 3.38 | 0.171 | 0.154 | 0.152 | 0.140 | 0.134 | 0.139 |
| 3.62 | 0.163 | 0.133 | 0.129 | 0.123 | 0.118 | 0.123 |
| 3.88 | 0.132 | 0.115 | 0.110 | 0.110 | 0.102 | 0.107 |
| 4.12 | 0.081 | 0.101 | 0.101 | 0.093 | 0.085 | 0.096 |
| 4.38 | 0.098 | 0.087 | 0.089 | 0.077 | 0.079 | 0.088 |
| 4.62 | 0.087 | 0.074 | 0.077 | 0.074 | 0.077 | 0.078 |
| 4.88 | 0.070 | 0.067 | 0.071 | 0.077 | 0.069 | 0.067 |
| 5.12 | 0.057 | 0.068 | 0.067 | 0.074 | 0.058 | 0.057 |
| 5.38 | 0.095 | 0.061 | 0.061 | 0.063 | 0.048 | 0.046 |
| 5.62 | 0.067 | 0.038 | 0.046 | 0.047 | 0.039 | 0.035 |
| 5.88 | 0.023 | 0.020 | 0.029 | 0.032 | 0.030 | 0.028 |
| 6.12 | 0.005 | 0.014 | 0.020 | 0.023 | 0.023 | 0.023 |
| 6.38 | 0.005 | 0.012 | 0.015 | 0.018 | 0.018 | 0.020 |
| 6.62 | 0.007 | 0.011 | 0.012 | 0.015 | 0.016 | 0.018 |
| 6.88 | 0.004 | 0.010 | 0.012 | 0.015 | 0.015 | 0.016 |
| 7.12 | 0.008 | 0.014 | 0.015 | 0.018 | 0.015 | 0.015 |
| 7.38 | 0.019 | 0.021 | 0.019 | 0.019 | 0.016 | 0.014 |
| 7.62 | 0.022 | 0.019 | 0.017 | 0.015 | 0.013 | 0.013 |
| 7.88 | 0.010 | 0.011 | 0.011 | 0.010 | 0.010 | 0.010 |
| 8.12 | 0.006 | 0.008 | 0.008 | 0.008 | 0.008 | 0.008 |
| 8.38 | 0.007 | 0.007 | 0.007 | 0.006 | 0.006 | 0.006 |
| 8.62 | 0.005 | 0.004 | 0.005 | 0.005 | 0.005 | 0.005 |
| 8.88 | 0.003 | 0.003 | 0.003 | 0.004 | 0.004 | 0.004 |
| 9.12 | 0.001 | 0.002 | 0.003 | 0.003 | 0.003 | 0.004 |
| 9.38 | 0.002 | 0.003 | 0.003 | 0.003 | 0.003 | 0.003 |
| 9.62 | 0.004 | 0.002 | 0.002 | 0.002 | 0.002 | 0.003 |
| 9.88 | 0.003 | 0.002 | 0.002 | 0.002 | 0.002 | 0.002 |
| 10.12 | 0.001 | 0.001 | 0.001 | 0.002 | 0.002 | 0.002 |
| 10.38 | 0.001 | 0.001 | 0.001 | 0.002 | 0.002 | 0.002 |
| 10.62 | 0.000 | 0.001 | 0.001 | 0.001 | 0.001 | 0.002 |
| 10.88 | 0.000 | 0.001 | 0.001 | 0.001 | 0.001 | 0.001 |
| 11.12 | 0.000 | 0.000 | 0.001 | 0.001 | 0.001 | 0.001 |
| 11.38 | 0.000 | 0.000 | 0.001 | 0.001 | 0.001 | 0.001 |
| 11.62 | 0.000 | 0.000 | 0.001 | 0.001 | 0.001 | 0.001 |
| 11.88 | 0.000 | 0.000 | 0.000 | 0.001 | 0.001 | 0.001 |
| 12.12 | 0.000 | 0.000 | 0.000 | 0.001 | 0.001 | 0.001 |
| 12.38 | 0.000 | 0.000 | 0.000 | 0.001 | 0.001 | 0.001 |
| 12.62 | 0.000 | 0.000 | 0.000 | 0.001 | 0.001 | 0.001 |
| 12.88 | 0.000 | 0.000 | 0.000 | 0.001 | 0.001 | 0.001 |
| 13.12 | 0.000 | 0.000 | 0.001 | 0.001 | 0.001 | 0.001 |
| 13.38 | 0.000 | 0.000 | 0.001 | 0.001 | 0.001 | 0.001 |
| 13.62 | 0.000 | 0.000 | 0.001 | 0.001 | 0.001 | 0.001 |
| 13.88 | 0.000 | 0.000 | 0.001 | 0.001 | 0.001 | 0.001 |
| 14.12 | 0.000 | 0.001 | 0.001 | 0.001 | 0.001 | 0.001 |
| 14.38 | 0.000 | 0.001 | 0.001 | 0.001 | 0.001 | 0.002 |
| 14.62 | 0.001 | 0.001 | 0.001 | 0.001 | 0.002 | 0.002 |
| 14.88 | 0.001 | 0.001 | 0.001 | 0.002 | 0.002 | 0.002 |
| 15.12 | 0.001 | 0.001 | 0.001 | 0.002 | 0.002 | 0.002 |
| 15.38 | 0.000 | 0.001 | 0.002 | 0.002 | 0.003 | 0.003 |
| 15.62 | 0.000 | 0.002 | 0.004 | 0.003 | 0.004 | 0.003 |
| 15.88 | 0.000 | 0.005 | 0.009 | 0.005 | 0.005 | 0.004 |
| 16.12 | 0.004 | 0.012 | 0.011 | 0.006 | 0.005 | 0.005 |
| 16.38 | 0.020 | 0.011 | 0.008 | 0.005 | 0.005 | 0.006 |
| 16.62 | 0.006 | 0.006 | 0.006 | 0.006 | 0.006 | 0.005 |
| 16.88 | 0.001 | 0.007 | 0.006 | 0.007 | 0.006 | 0.005 |
| 17.12 | 0.009 | 0.008 | 0.006 | 0.007 | 0.006 | 0.006 |
| 17.38 | 0.013 | 0.006 | 0.005 | 0.006 | 0.006 | 0.006 |
| 17.62 | 0.003 | 0.004 | 0.004 | 0.008 | 0.007 | 0.006 |
| 17.88 | 0.001 | 0.006 | 0.008 | 0.010 | 0.007 | 0.005 |
| 18.12 | 0.002 | 0.021 | 0.015 | 0.009 | 0.006 | 0.003 |
| 18.38 | 0.012 | 0.025 | 0.012 | 0.005 | 0.003 | 0.002 |
| 18.62 | 0.031 | 0.011 | 0.005 | 0.002 | 0.001 | 0.002 |
| 18.88 | 0.006 | 0.002 | 0.001 | 0.001 | 0.001 | 0.001 |
| 19.12 | 0.000 | 0.000 | 0.000 | 0.001 | 0.001 | 0.001 |
| 19.38 | 0.000 | 0.000 | 0.000 | 0.001 | 0.001 | 0.001 |

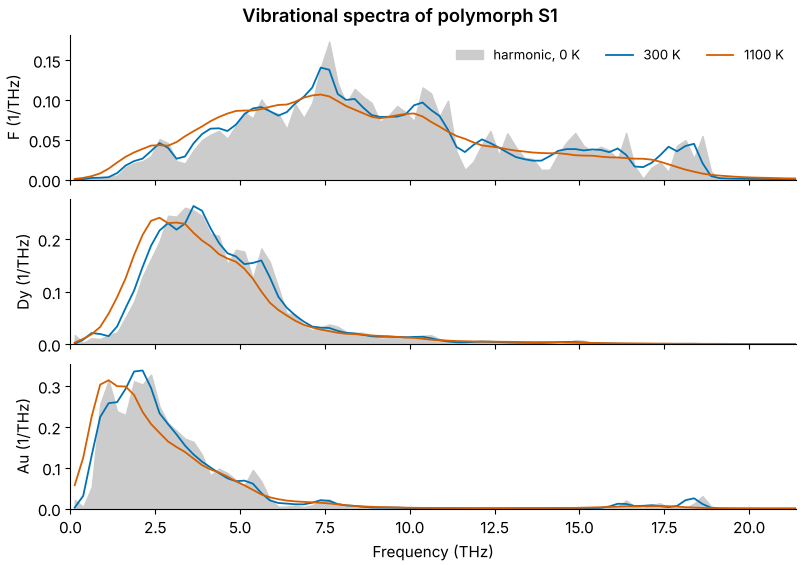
Each element's vibrational spectrum in polymorph S1, from its velocities at 300 and 1100 K, over the harmonic spectrum of the same box at 0 K (grey). Each curve has an area of 1.

Each element's mean frequency is the first moment of its spectrum before smoothing, from 0.2 THz to a quarter above the highest harmonic mode. Broad tails count in it, so it can rise while the peaks fall. The table has it in THz, with the error from the scatter between parts of the run, and its change from the harmonic one.

| Element | Harmonic | 300 K | 500 K | 700 K | 900 K | 1100 K |
| --- | --- | --- | --- | --- | --- | --- |
| F | 9.22 | 9.12 ± 0.03 (−1.0%) | 8.99 ± 0.04 (−2.5%) | 8.85 ± 0.04 (−4.0%) | 8.77 ± 0.02 (−4.9%) | 8.60 ± 0.05 (−6.7%) |
| Dy | 4.48 | 4.42 ± 0.04 (−1.3%) | 4.38 ± 0.03 (−2.1%) | 4.31 ± 0.03 (−3.7%) | 4.22 ± 0.02 (−5.7%) | 4.15 ± 0.04 (−7.3%) |
| Au | 3.13 | 3.16 ± 0.08 (+1.1%) | 3.08 ± 0.05 (−1.6%) | 3.01 ± 0.05 (−3.8%) | 2.88 ± 0.06 (−7.8%) | 2.80 ± 0.02 (−10.4%) |

In the heating the potential warned, for 100% of the configurations, that its answers are less reliable.

In the runs beside the melt the potential warned, for 100% of the configurations, that its answers are less reliable.

In the runs at fixed temperatures the potential warned, for 100% of the configurations, that its answers are less reliable.
